# Charges and bonding: BaZn3Au5, polymorph S248

BaZn3Au5 is treated as an alloy, with no charges.

It is one ordered structure, in space group P1.

Bader's analysis divides space at the surfaces across which the electron density has no gradient, so that each nucleus has a basin. The basins were found in the density of all electrons, rebuilt from the projector-augmented waves, with the weights of Yu and Trinkle in critic2. The smooth valence density was then added up in them, since a grid can't resolve the cusps at the nuclei.

The cell has 18 atoms, and these vectors in Å, which fix the axes x, y and z and all fractional coordinates: a₁ = (5.5351, -0.0433, 0.0119); a₂ = (0.4373, 7.3551, 0.0537); a₃ = (1.2801, 1.4750, 8.9309). The density is that of r²SCAN+rVV10 in VASP at 600 eV, on a 6×5×4 mesh of k-points, and is tabulated on a grid of 96×128×160 points.

```
       N       E                     dE             d eps       ncg     rms          rms(c)
DAV:   1    -0.608007236567E+03   -0.60801E+03   -0.78596E+00 30768   0.261E+01    0.582E+00
DAV:   2    -0.607584273332E+03    0.42296E+00   -0.22084E+00 35408   0.262E+01    0.841E+00
DAV:   3    -0.607606270948E+03   -0.21998E-01   -0.37793E-01 36336   0.522E+00    0.783E+00
DAV:   4    -0.607600871426E+03    0.53995E-02   -0.35309E-02 32256   0.352E+00    0.545E+00
DAV:   5    -0.607585478129E+03    0.15393E-01   -0.98480E-02 32888   0.485E+00    0.184E+00
DAV:   6    -0.607583734092E+03    0.17440E-02   -0.20762E-02 33400   0.278E+00    0.989E-01
DAV:   7    -0.607582792850E+03    0.94124E-03   -0.40750E-03 35608   0.747E-01    0.645E-01
DAV:   8    -0.607582561331E+03    0.23152E-03   -0.14307E-03 33448   0.440E-01    0.353E-01
DAV:   9    -0.607582504626E+03    0.56705E-04   -0.69765E-04 34864   0.336E-01    0.142E-01
DAV:  10    -0.607582501951E+03    0.26745E-05   -0.20506E-04 33880   0.148E-01    0.888E-02
DAV:  11    -0.607582519074E+03   -0.17123E-04   -0.52565E-05 23016   0.729E-02    0.409E-02
DAV:  12    -0.607582530913E+03   -0.11839E-04   -0.85655E-06 13056   0.109E-01    0.472E-03
DAV:  13    -0.607582531562E+03   -0.64982E-06   -0.30098E-05 17608   0.488E-02
   1 F= -.60758253E+03 E0= -.60757033E+03  d E =-.244115E-01
```

This is critic2's table, with the atoms in order of atomic number. Volumes are in bohr³, each of 0.14818 Å³. The last column has the valence electrons in each basin, and the columns cp, ncp and mult, which label the sites, aren't used. Nor are Pop and Lap, the sums of the whole density and its Laplacian, which the cusps spoil.

```
* Integrated atomic properties
# Integrable properties 1 to 4
# Id   cp   ncp   Name  Z   mult     Volume            Pop             Lap          electrons
  1    1    1      Zn   30  --   8.84218445E+01  2.88507488E+01 -3.47135927E-01  1.14991552E+01
  2    2    2      Zn   30  --   9.45942021E+01  2.95071836E+01 -3.26775194E+00  1.15630397E+01
  3    3    3      Zn   30  --   8.93405449E+01  2.90553736E+01  1.50445169E-01  1.15287343E+01
  4    4    4      Zn   30  --   8.30811134E+01  2.98461644E+01  1.65388367E+00  1.15106912E+01
  5    5    5      Zn   30  --   8.38245441E+01  2.94929292E+01  3.39164755E-01  1.14776405E+01
  6    6    6      Zn   30  --   9.28837187E+01  2.83085701E+01 -4.42566245E-01  1.15861408E+01
  7    7    7      Ba   56  --   1.74201032E+02  5.28564967E+01  6.05181851E-01  8.58896959E+00
  8    8    8      Ba   56  --   1.73242136E+02  7.24734310E+01 -1.45837590E+00  8.60235244E+00
  9    9    9      Au   79  --   1.68752103E+02  7.72777253E+01 -6.83964723E-01  1.96623688E+01
  10   10   10     Au   79  --   1.59469057E+02  7.61154419E+01 -4.66103895E+00  1.95394519E+01
  11   11   11     Au   79  --   1.44871639E+02  7.67907319E+01  1.36118023E+00  1.94595055E+01
  12   12   12     Au   79  --   1.43560546E+02  7.74507834E+01 -2.63694920E+00  1.94534327E+01
  13   13   13     Au   79  --   1.65404260E+02  7.62830369E+01  3.12606715E-01  1.95871666E+01
  14   14   14     Au   79  --   1.55780516E+02  7.77491376E+01  1.82058766E-01  1.95989653E+01
  15   15   15     Au   79  --   1.59229174E+02  9.54925017E+01  3.80727356E+00  1.96299128E+01
  16   16   16     Au   79  --   1.58198140E+02  7.90722831E+01  1.02637278E+00  1.95535448E+01
  17   17   17     Au   79  --   1.58051236E+02  7.88864163E+01  3.24749742E+00  1.95741086E+01
  18   18   18     Au   79  --   1.58162082E+02  7.57287629E+01  8.12117966E-01  1.95848195E+01
------------------------------------------------------------------------------------------------
  Sum                            2.45106789E+03  1.09123772E+03 -4.39956960E-11  2.82000001E+02
```

critic2 took 5.3 s, reading the grids included, with 16 threads (Intel(R) Xeon(R) Processor).

The basins hold 282.000 of the cell's 282 valence electrons, and fill 363.21 of its 363.21 Å³. An atom's charge is the valence count that the calculation gives it, less the electrons N in its basin. Its radius is that of a sphere of the basin's volume.

| Site | Atoms | Fractional position | Valence | N | Charge (e) | Volume (Å³) | Radius (Å) |
| --- | --- | --- | --- | --- | --- | --- | --- |
| Ba1 | 1 | 0.503 0.395 0.014 | 10 | 8.589 | +1.411 | 25.81 | 1.83 |
| Ba2 | 1 | 0.092 0.984 0.519 | 10 | 8.602 | +1.398 | 25.67 | 1.83 |
| Zn1 | 1 | 0.635 0.678 0.397 | 12 | 11.499 | +0.501 | 13.10 | 1.46 |
| Zn2 | 1 | 0.040 0.049 0.107 | 12 | 11.563 | +0.437 | 14.02 | 1.50 |
| Zn3 | 1 | 0.759 0.910 0.906 | 12 | 11.529 | +0.471 | 13.24 | 1.47 |
| Zn4 | 1 | 0.261 0.893 0.893 | 12 | 11.511 | +0.489 | 12.31 | 1.43 |
| Zn5 | 1 | 0.321 0.470 0.639 | 12 | 11.478 | +0.522 | 12.42 | 1.44 |
| Zn6 | 1 | 0.577 0.316 0.433 | 12 | 11.586 | +0.414 | 13.76 | 1.49 |
| Au1 | 1 | 0.648 0.030 0.316 | 19 | 19.662 | -0.662 | 25.01 | 1.81 |
| Au2 | 1 | 0.216 0.541 0.365 | 19 | 19.540 | -0.540 | 23.63 | 1.78 |
| Au3 | 1 | 0.837 0.462 0.608 | 19 | 19.459 | -0.459 | 21.47 | 1.72 |
| Au4 | 1 | 0.933 0.704 0.139 | 19 | 19.453 | -0.453 | 21.27 | 1.72 |
| Au5 | 1 | 0.955 0.331 0.225 | 19 | 19.587 | -0.587 | 24.51 | 1.80 |
| Au6 | 1 | 0.546 0.143 0.712 | 19 | 19.599 | -0.599 | 23.08 | 1.77 |
| Au7 | 1 | 0.031 0.219 0.832 | 19 | 19.630 | -0.630 | 23.60 | 1.78 |
| Au8 | 1 | 0.430 0.834 0.145 | 19 | 19.553 | -0.553 | 23.44 | 1.78 |
| Au9 | 1 | 0.031 0.621 0.832 | 19 | 19.574 | -0.574 | 23.42 | 1.77 |
| Au10 | 1 | 0.556 0.760 0.692 | 19 | 19.585 | -0.585 | 23.44 | 1.78 |

For an error bar the charges were found again in r²SCAN with lighter settings: 500 eV, a 4×3×3 mesh, a grid of 80×108×128 points and no rVV10.

```
* Integrated atomic properties
# Integrable properties 1 to 4
# Id   cp   ncp   Name  Z   mult     Volume            Pop             Lap          electrons
  1    1    1      Zn   30  --   8.82006281E+01  2.99730830E+01 -1.02675914E+00  1.14929844E+01
  2    2    2      Zn   30  --   9.44439050E+01  2.89245286E+01  5.54259314E-01  1.15572065E+01
  3    3    3      Zn   30  --   8.92441750E+01  2.95185904E+01 -3.03649808E-02  1.15259249E+01
  4    4    4      Zn   30  --   8.29094342E+01  2.84116798E+01  3.56630786E-01  1.15075641E+01
  5    5    5      Zn   30  --   8.35839430E+01  2.90069279E+01  4.19862421E+00  1.14717907E+01
  6    6    6      Zn   30  --   9.28085586E+01  2.85589479E+01  1.19027963E+00  1.15828298E+01
  7    7    7      Ba   56  --   1.74091024E+02  5.31379656E+01 -2.02476109E+00  8.58299738E+00
  8    8    8      Ba   56  --   1.73103005E+02  5.19008434E+01 -1.18457227E+00  8.59601859E+00
  9    9    9      Au   79  --   1.69059517E+02  7.52994818E+01  3.73423867E-02  1.96680459E+01
  10   10   10     Au   79  --   1.59410547E+02  7.62467503E+01  8.12049779E-01  1.95435523E+01
  11   11   11     Au   79  --   1.45122967E+02  8.96983178E+01 -5.36067084E+00  1.94705814E+01
  12   12   12     Au   79  --   1.43684676E+02  7.71528149E+01 -1.37176817E+00  1.94582880E+01
  13   13   13     Au   79  --   1.65587367E+02  7.67758179E+01  4.48688274E-01  1.95900311E+01
  14   14   14     Au   79  --   1.55918623E+02  7.50688467E+01  4.03016613E-01  1.96012338E+01
  15   15   15     Au   79  --   1.59349364E+02  7.23516268E+01  7.43910035E-01  1.96327009E+01
  16   16   16     Au   79  --   1.58158671E+02  7.43005174E+01 -3.53130188E-01  1.95575240E+01
  17   17   17     Au   79  --   1.58115133E+02  7.34544353E+01  2.66950535E-01  1.95740008E+01
  18   18   18     Au   79  --   1.58276351E+02  7.36434723E+01  2.34027512E+00  1.95867219E+01
------------------------------------------------------------------------------------------------
  Sum                            2.45106789E+03  1.04342465E+03 -1.12851950E-11  2.81999997E+02
```

critic2 took 3.1 s, reading the grids included, with 16 threads (AMD EPYC).

The error bar is the size of the change in each element's mean. It covers the settings, but neither the functional nor the choice of how to divide space.

| Element | First run (e) | Lighter settings (e) | ± |
| --- | --- | --- | --- |
| Ba | +1.404 | +1.410 | 0.006 |
| Zn | +0.472 | +0.477 | 0.005 |
| Au | -0.564 | -0.568 | 0.004 |

Hirshfeld's rule divides space otherwise. It shares the density at each point among the atoms in proportion to their free, neutral densities, and usually gives smaller charges. Here it was applied to the smooth valence density of the first run.

```
* Integrated atomic properties
# Integrable properties 1 to 4
# Id   cp   ncp   Name  Z   mult     Volume            Pop             Lap          electrons
  1    1    1      Zn   30  --   1.02787761E+02  2.92998455E+01  6.27170479E-01  1.19495760E+01
  2    2    2      Zn   30  --   1.06212122E+02  2.98891383E+01  4.55720896E-01  1.19468038E+01
  3    3    3      Zn   30  --   1.01901485E+02  2.94704905E+01  5.44325095E-01  1.19454073E+01
  4    4    4      Zn   30  --   9.66239434E+01  3.02904798E+01  5.45455731E-01  1.19563080E+01
  5    5    5      Zn   30  --   9.83020649E+01  2.99646587E+01  6.19623640E-01  1.19508132E+01
  6    6    6      Zn   30  --   1.04083826E+02  2.86726185E+01  4.46135983E-01  1.19519858E+01
  7    7    7      Ba   56  --   2.48716613E+02  5.43553312E+01  4.00709663E+00  1.00678893E+01
  8    8    8      Ba   56  --   2.46182995E+02  7.39624333E+01  3.98525094E+00  1.00711946E+01
  9    9    9      Au   79  --   1.40192514E+02  7.66413589E+01 -1.33509750E+00  1.90301514E+01
  10   10   10     Au   79  --   1.36010794E+02  7.55892700E+01 -9.92774961E-01  1.90156167E+01
  11   11   11     Au   79  --   1.27682489E+02  7.63357845E+01 -8.90552622E-01  1.90065528E+01
  12   12   12     Au   79  --   1.27992785E+02  7.70076485E+01 -8.78182797E-01  1.90120351E+01
  13   13   13     Au   79  --   1.40119196E+02  7.57244842E+01 -1.23040012E+00  1.90328613E+01
  14   14   14     Au   79  --   1.33317209E+02  7.71552899E+01 -1.21482738E+00  1.90085068E+01
  15   15   15     Au   79  --   1.35168246E+02  9.48777743E+01 -1.25856569E+00  1.90185928E+01
  16   16   16     Au   79  --   1.34054342E+02  7.85250822E+01 -1.03346161E+00  1.90085439E+01
  17   17   17     Au   79  --   1.36132676E+02  7.83233261E+01 -1.17428624E+00  1.90147113E+01
  18   18   18     Au   79  --   1.35586827E+02  7.51527042E+01 -1.22263048E+00  1.90124507E+01
------------------------------------------------------------------------------------------------
  Sum                            2.45106789E+03  1.09123772E+03  4.57407223E-10  2.82000001E+02
```

critic2 took 18.3 s, reading the grids included, with 16 threads (Intel(R) Xeon(R) Processor).

| Element | Valence | Mean N | Hirshfeld charge (e) | Bader charge (e) |
| --- | --- | --- | --- | --- |
| Ba | 10 | 10.070 | -0.070 | +1.404 |
| Zn | 12 | 11.950 | +0.050 | +0.472 |
| Au | 19 | 19.016 | -0.016 | -0.564 |

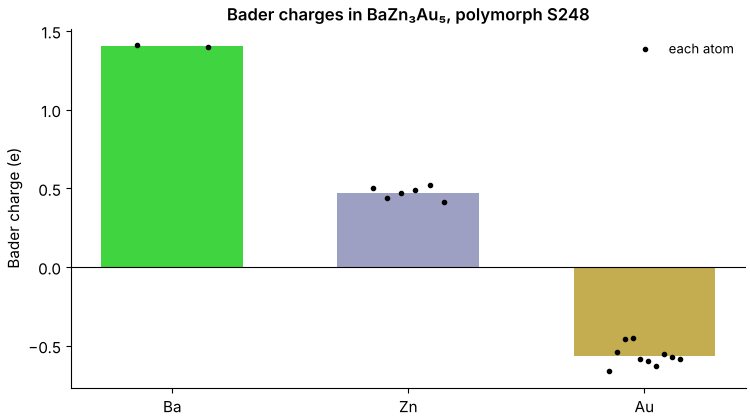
The Bader charge of each atom (dots) and each element's mean (bars).

Neighbours are pairs with no third atom in the sphere that they span, and within 1.2 times either atom's nearest distance, with each distance scaled by the two covalent radii. A contact with under a fifth of the density of the densest one between the same elements is left out, as is one whose line dips twice. Along each pair's straight line the density of all electrons was interpolated, and its least value found. That lies close to the bond critical point of an unbent bond. It is low where closed shells touch, and higher where electrons are shared. Its place divides the distance into two radii.

| Pair | Distance (Å) | In the cell | Least density (e/Å³) | First radius (Å) | Second radius (Å) |
| --- | --- | --- | --- | --- | --- |
| Zn2–Au5 | 2.500 | 1 | 0.418 | 1.12 | 1.38 |
| Zn6–Au1 | 2.522 | 1 | 0.404 | 1.13 | 1.39 |
| Zn4–Au8 | 2.567 | 1 | 0.365 | 1.13 | 1.44 |
| Zn1–Au1 | 2.569 | 1 | 0.361 | 1.16 | 1.41 |
| Zn5–Au9 | 2.572 | 1 | 0.354 | 1.16 | 1.41 |
| Zn4–Au10 | 2.576 | 1 | 0.353 | 1.16 | 1.42 |
| Zn2–Au4 | 2.596 | 1 | 0.332 | 1.17 | 1.43 |
| Zn6–Au2 | 2.599 | 1 | 0.347 | 1.14 | 1.46 |
| Zn3–Au6 | 2.602 | 1 | 0.337 | 1.17 | 1.43 |
| Zn2–Au7 | 2.603 | 1 | 0.341 | 1.17 | 1.43 |
| Zn5–Au2 | 2.610 | 1 | 0.336 | 1.15 | 1.46 |
| Zn4–Au9 | 2.614 | 1 | 0.334 | 1.18 | 1.44 |
| Zn1–Au3 | 2.615 | 1 | 0.332 | 1.18 | 1.44 |
| Zn6–Au5 | 2.617 | 1 | 0.318 | 1.18 | 1.44 |
| Zn6–Au6 | 2.628 | 1 | 0.321 | 1.18 | 1.45 |
| Zn2–Au8 | 2.639 | 1 | 0.325 | 1.19 | 1.45 |
| Zn3–Au8 | 2.643 | 1 | 0.314 | 1.16 | 1.48 |
| Zn1–Au2 | 2.649 | 1 | 0.315 | 1.17 | 1.48 |
| Zn3–Au4 | 2.656 | 1 | 0.306 | 1.20 | 1.46 |
| Zn4–Au6 | 2.660 | 1 | 0.303 | 1.20 | 1.46 |
| Zn4–Au7 | 2.661 | 1 | 0.310 | 1.17 | 1.49 |
| Zn1–Au4 | 2.669 | 1 | 0.294 | 1.17 | 1.49 |
| Zn2–Au1 | 2.672 | 1 | 0.289 | 1.20 | 1.47 |
| Zn3–Au9 | 2.675 | 1 | 0.295 | 1.20 | 1.47 |
| Zn5–Au6 | 2.677 | 1 | 0.301 | 1.20 | 1.47 |
| Zn6–Au3 | 2.679 | 1 | 0.297 | 1.21 | 1.47 |
| Zn5–Au10 | 2.704 | 1 | 0.283 | 1.22 | 1.49 |
| Zn3–Au7 | 2.721 | 1 | 0.281 | 1.22 | 1.50 |
| Zn5–Au7 | 2.735 | 1 | 0.266 | 1.23 | 1.50 |
| Zn5–Au3 | 2.743 | 1 | 0.263 | 1.23 | 1.51 |
| Zn1–Au8 | 2.754 | 1 | 0.258 | 1.24 | 1.51 |
| Zn3–Au10 | 2.794 | 1 | 0.244 | 1.26 | 1.54 |
| Zn5–Au3 | 2.825 | 1 | 0.233 | 1.27 | 1.55 |
| Zn1–Au10 | 2.836 | 1 | 0.230 | 1.28 | 1.56 |
| Zn4–Au4 | 2.879 | 1 | 0.214 | 1.30 | 1.58 |
| Au4–Au5 | 2.724 | 1 | 0.383 | 1.36 | 1.36 |
| Au1–Au8 | 2.736 | 1 | 0.370 | 1.37 | 1.37 |
| Au2–Au5 | 2.751 | 1 | 0.361 | 1.38 | 1.38 |
| Au3–Au7 | 2.778 | 1 | 0.344 | 1.39 | 1.39 |
| Au10–Au3 | 2.780 | 1 | 0.345 | 1.39 | 1.39 |
| Au1–Au5 | 2.801 | 1 | 0.347 | 1.40 | 1.40 |
| Au2–Au3 | 2.830 | 1 | 0.314 | 1.42 | 1.42 |
| Au2–Au4 | 2.835 | 1 | 0.312 | 1.42 | 1.42 |
| Au10–Au6 | 2.852 | 1 | 0.313 | 1.43 | 1.43 |
| Au2–Au8 | 2.865 | 1 | 0.297 | 1.43 | 1.43 |
| Au3–Au6 | 2.867 | 1 | 0.300 | 1.43 | 1.43 |
| Au3–Au9 | 2.881 | 1 | 0.289 | 1.44 | 1.44 |
| Au4–Au8 | 2.895 | 1 | 0.287 | 1.45 | 1.45 |
| Au4–Au9 | 2.949 | 1 | 0.262 | 1.47 | 1.47 |
| Au7–Au9 | 2.962 | 1 | 0.258 | 1.48 | 1.48 |
| Au6–Au7 | 2.967 | 1 | 0.251 | 1.48 | 1.48 |
| Au4–Au8 | 2.969 | 1 | 0.254 | 1.48 | 1.48 |
| Au10–Au9 | 3.128 | 1 | 0.189 | 1.56 | 1.56 |
| Au10–Au9 | 3.154 | 1 | 0.198 | 1.58 | 1.58 |
| Au6–Au7 | 3.155 | 1 | 0.188 | 1.58 | 1.58 |
| Zn2–Zn4 | 2.575 | 1 | 0.256 | 1.29 | 1.29 |
| Zn5–Zn6 | 2.582 | 1 | 0.253 | 1.29 | 1.29 |
| Zn1–Zn6 | 2.656 | 1 | 0.223 | 1.33 | 1.33 |
| Zn3–Zn4 | 2.760 | 1 | 0.199 | 1.38 | 1.38 |
| Zn3–Zn4 | 2.787 | 1 | 0.197 | 1.39 | 1.39 |
| Zn1–Zn5 | 2.873 | 1 | 0.175 | 1.44 | 1.44 |
| Zn2–Zn3 | 2.912 | 1 | 0.163 | 1.46 | 1.46 |
| Ba2–Au1 | 3.249 | 1 | 0.148 | 1.59 | 1.66 |
| Ba1–Au5 | 3.334 | 1 | 0.126 | 1.63 | 1.70 |
| Ba2–Au1 | 3.359 | 1 | 0.129 | 1.65 | 1.71 |
| Ba1–Au5 | 3.365 | 1 | 0.126 | 1.65 | 1.72 |
| Ba2–Au10 | 3.409 | 1 | 0.113 | 1.67 | 1.74 |
| Ba1–Au7 | 3.466 | 1 | 0.103 | 1.70 | 1.77 |
| Ba1–Au9 | 3.487 | 1 | 0.098 | 1.71 | 1.78 |
| Ba1–Au9 | 3.498 | 1 | 0.097 | 1.71 | 1.78 |
| Ba2–Au10 | 3.505 | 1 | 0.097 | 1.72 | 1.79 |
| Ba2–Au5 | 3.506 | 1 | 0.097 | 1.72 | 1.79 |
| Ba2–Au6 | 3.537 | 1 | 0.092 | 1.73 | 1.80 |
| Ba2–Au9 | 3.547 | 1 | 0.088 | 1.74 | 1.81 |
| Ba1–Au6 | 3.568 | 1 | 0.084 | 1.75 | 1.82 |
| Ba2–Au7 | 3.572 | 1 | 0.084 | 1.75 | 1.82 |
| Ba1–Au10 | 3.609 | 1 | 0.079 | 1.73 | 1.88 |
| Ba2–Au6 | 3.617 | 1 | 0.083 | 1.74 | 1.88 |
| Ba1–Au8 | 3.629 | 1 | 0.075 | 1.78 | 1.85 |
| Ba1–Au1 | 3.647 | 1 | 0.076 | 1.75 | 1.90 |
| Ba1–Au7 | 3.687 | 1 | 0.074 | 1.77 | 1.92 |
| Ba1–Au2 | 3.687 | 1 | 0.073 | 1.77 | 1.92 |
| Ba2–Au2 | 3.769 | 1 | 0.060 | 1.81 | 1.96 |
| Ba1–Au4 | 3.795 | 1 | 0.066 | 1.82 | 1.97 |
| Ba1–Au3 | 3.868 | 1 | 0.060 | 1.86 | 2.01 |
| Ba2–Au3 | 3.908 | 1 | 0.055 | 1.84 | 2.07 |
| Ba1–Au4 | 3.948 | 1 | 0.057 | 1.86 | 2.09 |
| Ba2–Au8 | 3.959 | 1 | 0.054 | 1.86 | 2.10 |
| Ba2–Au3 | 4.070 | 1 | 0.048 | 1.91 | 2.16 |
| Ba1–Au8 | 4.118 | 1 | 0.042 | 1.94 | 2.18 |
| Ba2–Au2 | 4.153 | 1 | 0.042 | 1.95 | 2.20 |
| Ba2–Zn4 | 3.614 | 1 | 0.068 | 1.84 | 1.77 |
| Ba1–Zn2 | 3.617 | 1 | 0.065 | 1.84 | 1.77 |
| Ba2–Zn6 | 3.636 | 1 | 0.065 | 1.85 | 1.78 |
| Ba1–Zn5 | 3.644 | 1 | 0.064 | 1.82 | 1.82 |
| Ba2–Zn3 | 3.714 | 1 | 0.062 | 1.86 | 1.86 |
| Ba2–Zn6 | 3.740 | 1 | 0.063 | 1.87 | 1.87 |
| Ba2–Zn2 | 3.759 | 1 | 0.059 | 1.88 | 1.88 |
| Ba2–Zn1 | 3.817 | 1 | 0.058 | 1.87 | 1.95 |
| Ba1–Zn6 | 3.852 | 1 | 0.054 | 1.89 | 1.96 |
| Ba1–Zn4 | 3.869 | 1 | 0.051 | 1.90 | 1.97 |
| Ba2–Zn1 | 3.872 | 1 | 0.054 | 1.90 | 1.97 |
| Ba1–Zn2 | 3.900 | 1 | 0.057 | 1.87 | 2.03 |
| Ba2–Zn5 | 3.947 | 1 | 0.049 | 1.93 | 2.01 |
| Ba1–Zn3 | 4.013 | 1 | 0.045 | 1.97 | 2.05 |
| Ba1–Zn3 | 4.029 | 1 | 0.047 | 1.93 | 2.10 |

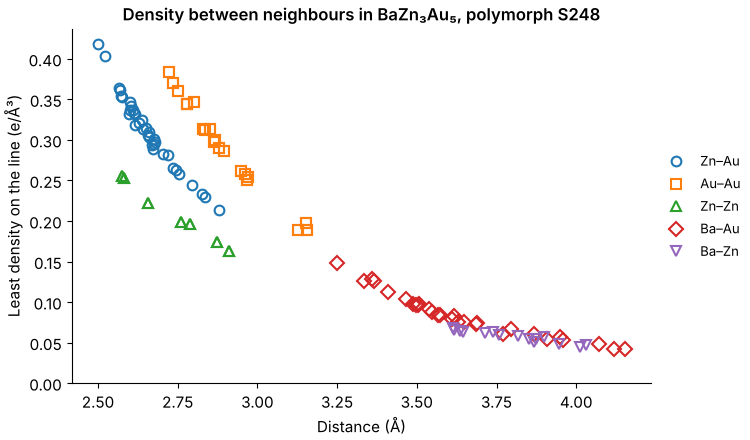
The least electron density on the straight line between each pair of neighbours, against their distance.

This is the density in e/Å³ along the densest contact of each pair of elements, against the share of the way from the first atom to the second.

| Share | Zn–Au, 2.50 Å | Au–Au, 2.72 Å | Zn–Zn, 2.57 Å | Ba–Au, 3.25 Å | Ba–Zn, 3.61 Å |
| --- | --- | --- | --- | --- | --- |
| 0.15 | 23.4 | 23 | 21.2 | 11.8 | 7.09 |
| 0.20 | 7.77 | 9.69 | 6.81 | 3.23 | 2.27 |
| 0.25 | 2.69 | 4.33 | 2.33 | 1.62 | 1.18 |
| 0.30 | 1.13 | 1.99 | 0.965 | 0.911 | 0.592 |
| 0.35 | 0.622 | 1.01 | 0.512 | 0.489 | 0.281 |
| 0.40 | 0.457 | 0.594 | 0.343 | 0.267 | 0.138 |
| 0.45 | 0.418 | 0.427 | 0.275 | 0.17 | 0.0828 |
| 0.50 | 0.46 | 0.383 | 0.256 | 0.149 | 0.0684 |
| 0.55 | 0.594 | 0.428 | 0.273 | 0.183 | 0.0751 |
| 0.60 | 0.889 | 0.596 | 0.34 | 0.277 | 0.0978 |
| 0.65 | 1.53 | 1.01 | 0.507 | 0.481 | 0.14 |
| 0.70 | 2.94 | 2 | 0.96 | 0.952 | 0.23 |
| 0.75 | 6.07 | 4.36 | 2.32 | 2.13 | 0.463 |
| 0.80 | 12.6 | 9.73 | 6.81 | 5.29 | 1.3 |
| 0.85 | 31.1 | 23 | 21.2 | 13.5 | 5.38 |

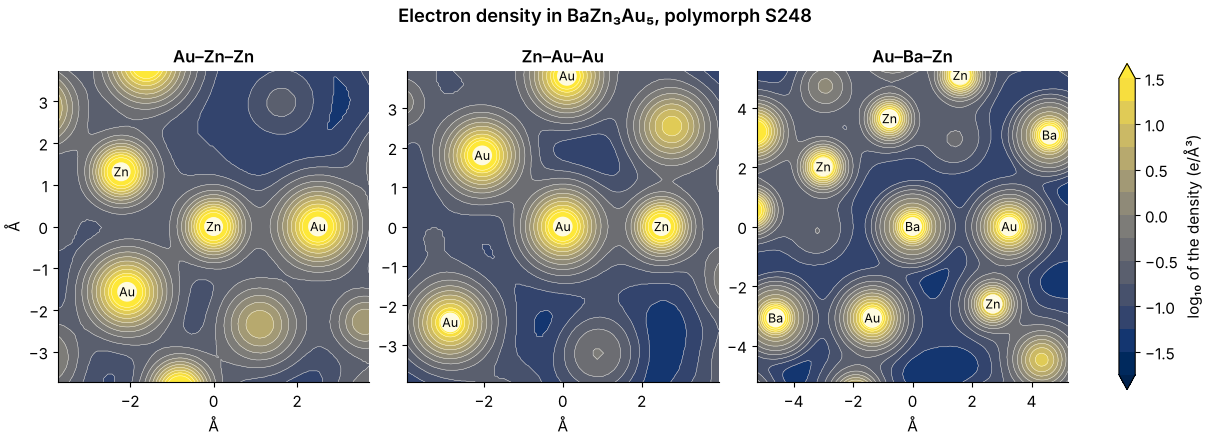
The density of all electrons in planes through Au–Zn–Zn, Zn–Au–Au and Au–Ba–Zn, with contours a quarter of a decade apart. Atoms within 0.35 Å of a plane are labelled.

The electron localisation function, ELF, is near 1 where electrons pair, 0.5 in a uniform gas, and near 0 between closed shells. It was found from the smooth valence orbitals on a grid of 36×48×56 points, so it is only qualitative near a nucleus, and means nothing inside the cores. These are its values along the same lines.

| Share | Zn–Au | Au–Au | Zn–Zn | Ba–Au | Ba–Zn |
| --- | --- | --- | --- | --- | --- |
| 0.25 | 0.14 | 0.55 | 0.14 | 0.90 | 0.89 |
| 0.30 | 0.21 | 0.45 | 0.21 | 0.86 | 0.82 |
| 0.35 | 0.23 | 0.34 | 0.21 | 0.71 | 0.56 |
| 0.40 | 0.23 | 0.27 | 0.20 | 0.36 | 0.19 |
| 0.45 | 0.29 | 0.25 | 0.24 | 0.12 | 0.06 |
| 0.50 | 0.34 | 0.25 | 0.27 | 0.10 | 0.05 |
| 0.55 | 0.34 | 0.25 | 0.23 | 0.20 | 0.10 |
| 0.60 | 0.36 | 0.27 | 0.19 | 0.32 | 0.18 |
| 0.65 | 0.42 | 0.35 | 0.20 | 0.38 | 0.21 |
| 0.70 | 0.51 | 0.45 | 0.20 | 0.43 | 0.18 |
| 0.75 | 0.59 | 0.56 | 0.14 | 0.50 | 0.20 |

| Pair | Mean ELF where the density is least |
| --- | --- |
| Zn–Au | 0.25 |
| Au–Au | 0.21 |
| Zn–Zn | 0.26 |
| Ba–Au | 0.06 |
| Ba–Zn | 0.05 |

Its maxima above 0.6 that lie over 0.45 Å from every nucleus mark bonding pairs, lone pairs, or the closed outer shell of an anion or a cation. One this close to a heavy atom can lie inside its core. In a void with almost no density the function is unreliable. This is the highest beside each site.

| Nearest site | ELF | Fractional position | Distance (Å) | Next nearest | Its distance (Å) |
| --- | --- | --- | --- | --- | --- |
| Ba2 | 0.91 | 0.056 0.896 0.482 | 0.83 | Au1 | 2.93 |
| Ba1 | 0.91 | 0.472 0.292 0.054 | 0.80 | Zn2 | 2.99 |
| Au4 | 0.64 | 0.861 0.750 0.143 | 0.51 | Zn3 | 2.41 |
| Au3 | 0.63 | 0.861 0.458 0.554 | 0.50 | Zn1 | 2.39 |
| Au9 | 0.63 | 0.111 0.646 0.804 | 0.51 | Zn5 | 2.31 |
| Au10 | 0.63 | 0.472 0.750 0.714 | 0.49 | Zn4 | 2.26 |
| Au1 | 0.63 | 0.694 0.083 0.304 | 0.47 | Zn6 | 2.27 |
| Au5 | 0.63 | 0.889 0.292 0.250 | 0.48 | Zn6 | 2.26 |
| Au6 | 0.63 | 0.611 0.167 0.732 | 0.48 | Zn3 | 2.43 |
| Au2 | 0.63 | 0.222 0.604 0.339 | 0.49 | Au8 | 2.43 |
| Au8 | 0.63 | 0.361 0.792 0.161 | 0.50 | Au2 | 2.47 |
| Au7 | 0.63 | 0.944 0.229 0.821 | 0.50 | Au3 | 2.48 |

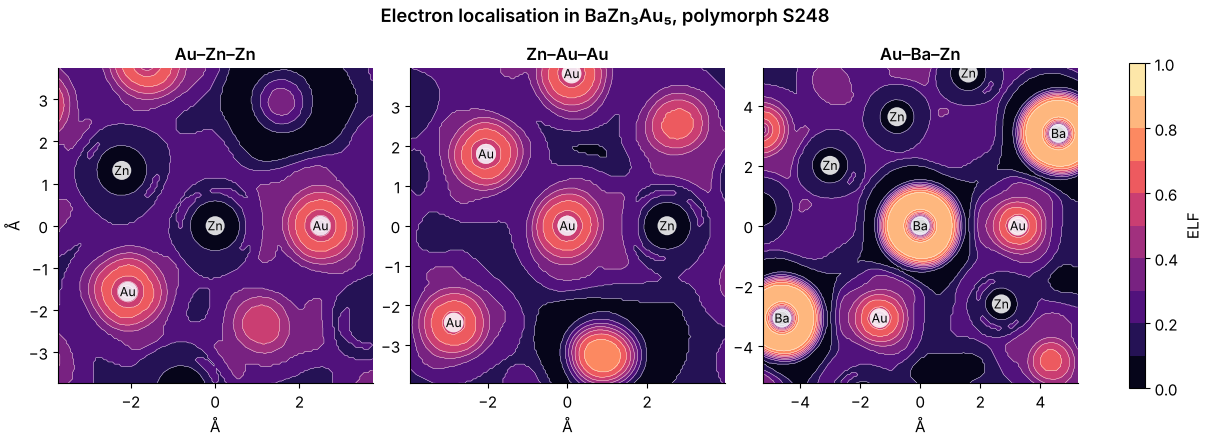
The electron localisation function of the valence electrons in planes through Au–Zn–Zn, Zn–Au–Au and Au–Ba–Zn. Atoms within 0.35 Å of a plane are labelled, and values inside their cores mean nothing. Any specks or ragged edges where the density is low are numerical noise.

VASP averages an electron's electrostatic energy in the smooth density over a small sphere round each nucleus. Between atoms of one element, a lower energy tends to bind the core electrons more tightly. It isn't a core level, which also feels exchange and correlation, and the true shape of the atom's own shells inside its sphere. So calculated core levels can split by more or less. These are VASP's values in eV, with the atoms in order of atomic number.

```
 average (electrostatic) potential at core
       1 -67.6611       2 -67.6893       3 -67.7251       4 -67.7595       5 -67.7171
       6 -67.7083       7 -86.6620       8 -86.6208       9 -93.6826      10 -93.6144
      11 -93.6867      12 -93.6712      13 -93.5897      14 -93.7320      15 -93.7059
      16 -93.7154      17 -93.6279      18 -93.6247
```

| Site | Energy at the core (eV) | Below the element's mean (eV) | Madelung potential of the Bader charges (V) |
| --- | --- | --- | --- |
| Ba1 | -86.662 | +0.02 | -9.20 |
| Ba2 | -86.621 | -0.02 | -8.69 |
| Zn1 | -67.661 | -0.05 | -5.46 |
| Zn2 | -67.689 | -0.02 | -3.95 |
| Zn3 | -67.725 | +0.02 | -4.22 |
| Zn4 | -67.760 | +0.05 | -4.12 |
| Zn5 | -67.717 | +0.01 | -5.34 |
| Zn6 | -67.708 | 0.00 | -3.90 |
| Au1 | -93.683 | +0.02 | +5.42 |
| Au2 | -93.614 | -0.05 | +3.06 |
| Au3 | -93.687 | +0.02 | +2.10 |
| Au4 | -93.671 | +0.01 | +1.93 |
| Au5 | -93.590 | -0.08 | +4.01 |
| Au6 | -93.732 | +0.07 | +4.92 |
| Au7 | -93.706 | +0.04 | +4.92 |
| Au8 | -93.715 | +0.05 | +3.70 |
| Au9 | -93.628 | -0.04 | +4.11 |
| Au10 | -93.625 | -0.04 | +4.77 |

The Madelung potentials are Ewald sums over point charges at the other nuclei. A higher one binds electrons more tightly, but it leaves out the atom's own charge and the shapes of its neighbours, so it need not follow small shifts. Their energy, E = ½ Σ qV, is -1.69 eV per atom with the Bader charges.
